# Inelastic neutron scattering: K5Mn5Se3Br9, polymorph F1

The nominal charges in K5Mn5Se3Br9 are K +1, Mn +2, Se -2 and Br -1.

The phonons here are calculated in the learned interatomic potential that was used for the structure search.

A neutron that creates a phonon loses that phonon's energy, so the scattering at each momentum transfer Q maps the spectrum. For one mode of angular frequency ω and eigenvector e, the strength is |Σ b·exp(−Q·U·Q/2)·(Q·e)/√m|²·(n + 1)·ħ/(2ω). Σ runs over the primitive cell's N atoms, b is the natural element's coherent scattering length in pymatgen's table, U the atom's mean square displacement, m its mass and n the mode's occupation. The dynamical matrix is taken at Q with the atoms' positions in its phases, so e already holds the phase factor through which the atoms interfere. S(Q, E) is the sum of the strengths in an energy bin, averaged over the directions of Q, and divided by N and by the bin's width. Modes under 0.1 THz are left out.

Polymorph F1's values are those of ordering F1-1 (Cm, 22 atoms) alone. It stands for 100% of the weight at 300 K, which is its own and that of any other orderings that weren't calculated and are assigned to it. It is periodic, so disorder among the sites isn't included.

## Polymorph F1

The phonons are the learned potential's, from a supercell of 1584 atoms. In each of 40 shells of Q, 0.25 1/Å thick, 100 vectors were drawn at random. The table gives S(Q, E) in thousandths of fm² per meV and atom, averaged over ranges of Q in 1/Å. Empty rows are skipped. Below the optical modes the scattering comes from few of the vectors, and is the least sure. Warming fills the low modes, but its thermal factor also weakens every one-phonon line, so the warm spectrum can lie under the cold one at high energies.

| Energy (meV) | 20 K, Q 0 to 2 | 20 K, Q 2 to 4 | 20 K, Q 4 to 6 | 20 K, Q 6 to 8 | 20 K, Q 8 to 10 | 300 K, Q 2 to 10 |
| --- | --- | --- | --- | --- | --- | --- |
| 0.0 to 0.8 | 0.1 | 2.2 | 29.7 | 18.2 | 22.6 | 111.6 |
| 0.8 to 1.6 | 1.3 | 18.9 | 26.8 | 71.1 | 51.2 | 200.6 |
| 1.6 to 2.4 | 3.3 | 17.2 | 42.2 | 155.7 | 144.1 | 329.8 |
| 2.4 to 3.3 | 3.7 | 39.9 | 84.4 | 142.2 | 211.7 | 371.0 |
| 3.3 to 4.1 | 6.9 | 45.2 | 123.0 | 208.3 | 377.4 | 471.0 |
| 4.1 to 4.9 | 8.0 | 59.7 | 143.7 | 317.0 | 430.6 | 522.2 |
| 4.9 to 5.7 | 13.3 | 87.4 | 204.0 | 382.0 | 544.8 | 603.4 |
| 5.7 to 6.5 | 13.9 | 90.8 | 221.2 | 434.6 | 618.4 | 601.2 |
| 6.5 to 7.3 | 13.7 | 94.7 | 241.6 | 452.1 | 676.8 | 573.5 |
| 7.3 to 8.2 | 12.6 | 77.2 | 191.6 | 363.7 | 561.9 | 437.8 |
| 8.2 to 9.0 | 10.9 | 64.8 | 166.0 | 312.5 | 462.5 | 345.5 |
| 9.0 to 9.8 | 10.0 | 56.2 | 150.9 | 278.4 | 427.4 | 288.4 |
| 9.8 to 10.6 | 8.4 | 46.8 | 130.9 | 225.1 | 331.9 | 220.9 |
| 10.6 to 11.4 | 7.6 | 40.8 | 112.8 | 207.3 | 309.5 | 186.9 |
| 11.4 to 12.2 | 7.7 | 43.2 | 118.9 | 216.7 | 324.6 | 184.2 |
| 12.2 to 13.1 | 7.4 | 41.3 | 110.9 | 200.7 | 307.4 | 163.0 |
| 13.1 to 13.9 | 5.7 | 33.6 | 90.4 | 159.9 | 232.4 | 123.1 |
| 13.9 to 14.7 | 5.3 | 32.2 | 79.0 | 143.3 | 207.4 | 104.7 |
| 14.7 to 15.5 | 3.9 | 23.1 | 60.8 | 108.6 | 153.5 | 75.7 |
| 15.5 to 16.3 | 2.7 | 15.5 | 42.8 | 75.2 | 102.2 | 49.3 |
| 16.3 to 17.1 | 4.4 | 29.9 | 72.4 | 121.4 | 189.8 | 84.4 |
| 17.1 to 18.0 | 3.1 | 19.0 | 52.7 | 82.1 | 122.2 | 56.0 |
| 18.0 to 18.8 | 3.2 | 20.5 | 54.6 | 90.8 | 139.8 | 62.1 |
| 18.8 to 19.6 | 2.9 | 19.3 | 49.0 | 91.8 | 129.7 | 57.2 |
| 19.6 to 20.4 | 2.1 | 15.6 | 40.6 | 73.6 | 110.7 | 47.7 |
| 20.4 to 21.2 | 1.4 | 10.4 | 29.4 | 52.2 | 76.9 | 31.8 |
| 21.2 to 22.0 | 0.2 | 2.4 | 6.1 | 10.4 | 16.1 | 6.2 |
| 22.0 to 22.9 | 0.6 | 7.2 | 18.8 | 32.3 | 54.4 | 19.4 |
| 22.9 to 23.7 | 0.4 | 5.9 | 13.6 | 23.3 | 32.3 | 13.6 |
| 23.7 to 24.5 | 0.3 | 3.9 | 9.0 | 16.2 | 25.5 | 9.7 |
| 24.5 to 25.3 | 0.3 | 7.0 | 18.1 | 30.7 | 48.2 | 18.9 |
| 25.3 to 26.1 | 0.2 | 4.3 | 10.5 | 16.2 | 26.0 | 10.2 |
| 26.1 to 26.9 | 0.2 | 3.7 | 7.8 | 14.9 | 21.0 | 8.6 |
| 26.9 to 27.8 | 0.4 | 7.1 | 17.3 | 28.1 | 42.7 | 16.9 |
| 27.8 to 28.6 | 0.3 | 3.9 | 11.2 | 18.6 | 27.2 | 10.5 |
| 28.6 to 29.4 | 0.5 | 6.9 | 17.5 | 29.1 | 42.3 | 16.0 |
| 29.4 to 30.2 | 0.4 | 5.5 | 12.7 | 23.4 | 31.6 | 11.5 |
| 30.2 to 31.0 | 0.4 | 6.0 | 14.8 | 24.1 | 37.3 | 12.9 |
| 31.0 to 31.8 | 0.1 | 1.4 | 4.1 | 5.3 | 8.7 | 3.2 |

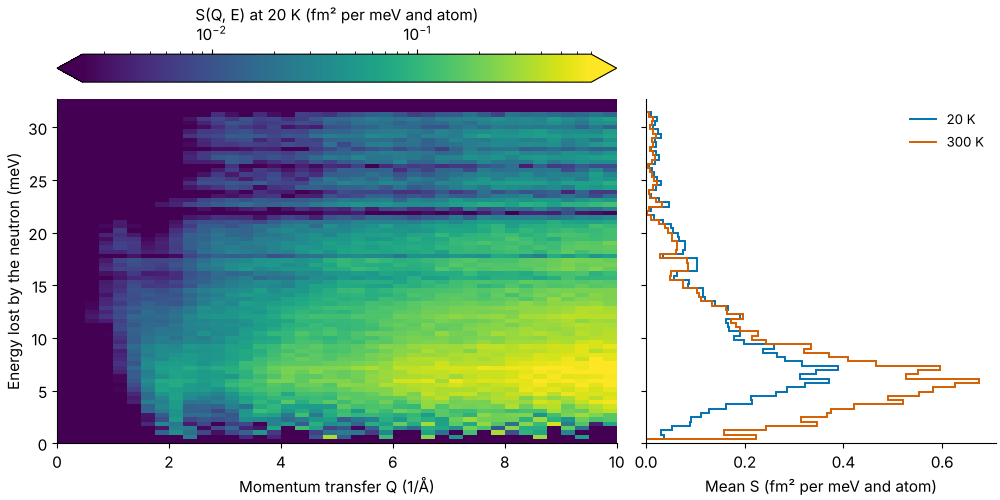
The coherent one-phonon scattering by a powder of F1 at 20 K (left, on a logarithmic scale), and its mean over Q from 2 to 10 1/Å at two temperatures (right). The speckle comes from sampling 100 vectors in each shell of Q.

These are the peaks of the mean spectrum at 20 K. A peak is a bin, 0.41 meV wide, that stands over three combined standard errors above the dip between it and any higher one. The search starts after the first bin that lies wholly above 0.1 THz, and at most the ten highest are listed.

| Energy (meV) | THz | S (fm² per meV and atom) | Standard error of S over ten batches of directions |
| --- | --- | --- | --- |
| 5.9 | 1.43 | 0.3713 | ±0.0055 |
| 7.1 | 1.73 | 0.3880 | ±0.0059 |
| 12.0 | 2.91 | 0.1906 | ±0.0048 |
| 16.5 | 4.00 | 0.1039 | ±0.0009 |
| 19.0 | 4.59 | 0.0787 | ±0.0016 |
| 22.7 | 5.48 | 0.0469 | ±0.0014 |
| 24.7 | 5.97 | 0.0307 | ±0.0013 |
| 27.2 | 6.57 | 0.0268 | ±0.0010 |
| 29.2 | 7.06 | 0.0296 | ±0.0010 |
| 30.8 | 7.45 | 0.0225 | ±0.0009 |

## Limits

As a test, six supercells were drawn from the harmonic phonons' own distribution of displacements, with zero-point motion. This is the rms force that the harmonic constants miss in them, as a share of the whole, at the first of 100, 300 and 600 K where it passes 40%. The test's supercell is smaller than the phonons', and has harmonic constants of its own. A large share need not shift an element's mean frequency much.

| T (K) | All atoms of F1 | K | Mn | Se | Br |
| --- | --- | --- | --- | --- | --- |
| 300 | 38% | 40% | 38% | 26% | 42% |
| 600 | 63% | 52% | 69% | 39% | 67% |

The bars cover the sampling alone. Incoherent scattering, absorption, scattering by several phonons and the modes' widths are left out, as is which Q and E an instrument can reach. In F1 63% of the rms force at 600 K isn't harmonic, so its values at that temperature and above are rough. For Br in F1 42% of the rms force isn't harmonic at 300 K, so that element's motion is rough from there. No separate long-range electric term is added to the phonons, so the splitting of longitudinal from transverse optical modes is missing at Γ and rough near it. The potential has no spins, and magnetic scattering is left out.
